# Local structure and the atoms' vibrations: LaYb2Ge3F19, polymorph F2

The nominal charges in LaYb2Ge3F19 are La +3, Yb +2, Ge +4 and F -1.

The phonons here are calculated in the learned interatomic potential that was used for the structure search.

Total scattering and X-ray absorption fine structure see distances between atoms, blurred by vibration. Neighbours tend to move together, so the blur is less than their separate motions would give. For two atoms joined by the unit vector d, the mean square relative displacement is σ² = d·U₁·d + d·U₂·d − 2⟨(d·u₁)(d·u₂)⟩, where U is an atom's own mean square displacement and the last term is summed over all the phonons with their phases.

Polymorph F2's values are those of ordering F2-1 (P1, 50 atoms) alone. It stands for 100% of the weight at 300 K, which is its own and that of any other orderings that weren't calculated and are assigned to it. It is periodic, so disorder among the sites isn't included.

## Polymorph F2

The phonons are the learned potential's, from a supercell of 3000 atoms and a mesh of 8×8×6 wave vectors. Distances are those of its static structure, with no thermal expansion.

### Near contacts

Each row is a set of contacts that symmetry makes equal, in the first shell of its two elements. Two elements are listed if their shortest distance is within 1.25 times the larger of their nearest-neighbour distances. A shell ends at the widest gap in their distances that begins within 1.35 times the shortest. σ² is in Å². The last column is the share of the two atoms' separate motion at 300 K that their moving together removes.

| Pair | Length (Å) | In the primitive cell | σ² at 20 K | σ² at 100 K | σ² at 200 K | σ² at 300 K | σ² at 450 K | σ² at 600 K | Correlation |
| --- | --- | --- | --- | --- | --- | --- | --- | --- | --- |
| Ge–F | 1.753 | 1 | 0.0018 | 0.0018 | 0.0018 | 0.0020 | 0.0024 | 0.0029 | 82% |
| Ge–F | 1.757 | 1 | 0.0018 | 0.0019 | 0.0019 | 0.0021 | 0.0026 | 0.0031 | 89% |
| Ge–F | 1.759 | 1 | 0.0018 | 0.0018 | 0.0019 | 0.0020 | 0.0024 | 0.0029 | 84% |
| Ge–F | 1.763 | 1 | 0.0018 | 0.0018 | 0.0019 | 0.0021 | 0.0025 | 0.0030 | 82% |
| Ge–F | 1.766 | 1 | 0.0018 | 0.0018 | 0.0019 | 0.0021 | 0.0025 | 0.0031 | 85% |
| Ge–F | 1.770 | 1 | 0.0019 | 0.0019 | 0.0019 | 0.0021 | 0.0026 | 0.0032 | 84% |
| Ge–F | 1.775 | 1 | 0.0019 | 0.0019 | 0.0020 | 0.0022 | 0.0027 | 0.0033 | 82% |
| Ge–F | 1.779 | 1 | 0.0019 | 0.0019 | 0.0020 | 0.0022 | 0.0027 | 0.0033 | 82% |
| Ge–F | 1.782 | 1 | 0.0019 | 0.0019 | 0.0020 | 0.0022 | 0.0027 | 0.0033 | 82% |
| Ge–F | 1.784 | 1 | 0.0019 | 0.0020 | 0.0021 | 0.0023 | 0.0029 | 0.0035 | 83% |
| Ge–F | 1.786 | 1 | 0.0019 | 0.0019 | 0.0020 | 0.0023 | 0.0028 | 0.0034 | 83% |
| Ge–F | 1.788 | 1 | 0.0019 | 0.0020 | 0.0021 | 0.0023 | 0.0028 | 0.0035 | 79% |
| Ge–F | 1.789 | 1 | 0.0020 | 0.0020 | 0.0021 | 0.0023 | 0.0028 | 0.0035 | 81% |
| Ge–F | 1.790 | 1 | 0.0020 | 0.0020 | 0.0021 | 0.0023 | 0.0029 | 0.0035 | 82% |
| Ge–F | 1.790 | 1 | 0.0020 | 0.0020 | 0.0021 | 0.0023 | 0.0029 | 0.0035 | 87% |
| Ge–F | 1.800 | 1 | 0.0020 | 0.0021 | 0.0022 | 0.0025 | 0.0031 | 0.0038 | 82% |
| Ge–F | 1.801 | 1 | 0.0020 | 0.0020 | 0.0022 | 0.0024 | 0.0030 | 0.0037 | 82% |
| Ge–F | 1.801 | 1 | 0.0021 | 0.0021 | 0.0022 | 0.0025 | 0.0031 | 0.0038 | 78% |
| Ge–F | 1.801 | 1 | 0.0020 | 0.0021 | 0.0022 | 0.0025 | 0.0031 | 0.0038 | 80% |
| Ge–F | 1.802 | 1 | 0.0021 | 0.0021 | 0.0022 | 0.0025 | 0.0031 | 0.0038 | 81% |
| Ge–F | 1.807 | 1 | 0.0021 | 0.0021 | 0.0022 | 0.0025 | 0.0032 | 0.0039 | 80% |
| Ge–F | 1.808 | 1 | 0.0021 | 0.0021 | 0.0023 | 0.0026 | 0.0032 | 0.0040 | 80% |
| Ge–F | 1.808 | 1 | 0.0021 | 0.0021 | 0.0022 | 0.0025 | 0.0031 | 0.0039 | 79% |
| Ge–F | 1.817 | 1 | 0.0022 | 0.0022 | 0.0024 | 0.0027 | 0.0034 | 0.0042 | 78% |
| Ge–F | 1.822 | 1 | 0.0021 | 0.0022 | 0.0023 | 0.0027 | 0.0034 | 0.0041 | 87% |
| Ge–F | 1.845 | 1 | 0.0023 | 0.0023 | 0.0025 | 0.0030 | 0.0038 | 0.0047 | 90% |
| Ge–F | 1.868 | 1 | 0.0025 | 0.0025 | 0.0029 | 0.0034 | 0.0044 | 0.0056 | 87% |
| Ge–F | 1.915 | 1 | 0.0030 | 0.0031 | 0.0037 | 0.0046 | 0.0062 | 0.0080 | 89% |
| Ge–F | 1.925 | 1 | 0.0029 | 0.0030 | 0.0035 | 0.0044 | 0.0059 | 0.0076 | 79% |
| Ge–F | 2.027 | 1 | 0.0040 | 0.0047 | 0.0065 | 0.0088 | 0.0125 | 0.0163 | 78% |
| La–F | 2.285 | 1 | 0.0027 | 0.0028 | 0.0033 | 0.0041 | 0.0055 | 0.0071 | 70% |
| La–F | 2.321 | 1 | 0.0028 | 0.0029 | 0.0036 | 0.0045 | 0.0062 | 0.0079 | 74% |
| La–F | 2.375 | 1 | 0.0033 | 0.0036 | 0.0046 | 0.0060 | 0.0084 | 0.0109 | 59% |
| La–F | 2.384 | 1 | 0.0026 | 0.0029 | 0.0036 | 0.0046 | 0.0064 | 0.0082 | 65% |
| La–F | 2.387 | 1 | 0.0027 | 0.0030 | 0.0039 | 0.0050 | 0.0069 | 0.0089 | 67% |
| La–F | 2.393 | 1 | 0.0030 | 0.0033 | 0.0043 | 0.0056 | 0.0077 | 0.0100 | 60% |
| La–F | 2.398 | 1 | 0.0026 | 0.0029 | 0.0039 | 0.0050 | 0.0069 | 0.0090 | 63% |
| La–F | 2.409 | 1 | 0.0029 | 0.0033 | 0.0045 | 0.0059 | 0.0083 | 0.0108 | 66% |
| La–F | 2.413 | 1 | 0.0029 | 0.0033 | 0.0044 | 0.0058 | 0.0082 | 0.0106 | 62% |
| La–F | 2.448 | 1 | 0.0030 | 0.0035 | 0.0049 | 0.0065 | 0.0092 | 0.0119 | 56% |
| La–F | 2.458 | 1 | 0.0031 | 0.0036 | 0.0050 | 0.0066 | 0.0093 | 0.0121 | 59% |
| La–F | 2.471 | 1 | 0.0029 | 0.0035 | 0.0048 | 0.0065 | 0.0092 | 0.0119 | 52% |
| La–F | 2.478 | 1 | 0.0038 | 0.0044 | 0.0062 | 0.0085 | 0.0121 | 0.0158 | 57% |
| La–F | 2.485 | 1 | 0.0027 | 0.0033 | 0.0046 | 0.0061 | 0.0086 | 0.0111 | 46% |
| La–F | 2.493 | 1 | 0.0031 | 0.0037 | 0.0052 | 0.0070 | 0.0099 | 0.0129 | 54% |
| La–F | 2.496 | 1 | 0.0035 | 0.0041 | 0.0057 | 0.0076 | 0.0108 | 0.0141 | 43% |
| La–F | 2.660 | 1 | 0.0046 | 0.0062 | 0.0097 | 0.0137 | 0.0199 | 0.0263 | 28% |
| Yb–F | 2.108 | 1 | 0.0024 | 0.0025 | 0.0029 | 0.0035 | 0.0047 | 0.0059 | 76% |
| Yb–F | 2.116 | 1 | 0.0023 | 0.0024 | 0.0027 | 0.0033 | 0.0044 | 0.0056 | 78% |
| Yb–F | 2.127 | 1 | 0.0025 | 0.0026 | 0.0030 | 0.0037 | 0.0049 | 0.0063 | 71% |
| Yb–F | 2.129 | 1 | 0.0024 | 0.0024 | 0.0028 | 0.0034 | 0.0045 | 0.0058 | 79% |
| Yb–F | 2.129 | 1 | 0.0024 | 0.0025 | 0.0028 | 0.0035 | 0.0046 | 0.0058 | 78% |
| Yb–F | 2.138 | 1 | 0.0025 | 0.0026 | 0.0030 | 0.0037 | 0.0050 | 0.0064 | 78% |
| Yb–F | 2.142 | 1 | 0.0026 | 0.0027 | 0.0032 | 0.0039 | 0.0053 | 0.0067 | 70% |
| Yb–F | 2.142 | 1 | 0.0025 | 0.0026 | 0.0031 | 0.0038 | 0.0050 | 0.0064 | 75% |
| Yb–F | 2.164 | 1 | 0.0026 | 0.0027 | 0.0033 | 0.0042 | 0.0057 | 0.0073 | 70% |
| Yb–F | 2.166 | 1 | 0.0026 | 0.0028 | 0.0033 | 0.0042 | 0.0056 | 0.0072 | 75% |
| Yb–F | 2.174 | 1 | 0.0028 | 0.0029 | 0.0035 | 0.0044 | 0.0059 | 0.0076 | 70% |
| Yb–F | 2.175 | 1 | 0.0026 | 0.0027 | 0.0033 | 0.0042 | 0.0057 | 0.0072 | 68% |
| Yb–F | 2.196 | 1 | 0.0025 | 0.0027 | 0.0034 | 0.0043 | 0.0059 | 0.0076 | 75% |
| Yb–F | 2.201 | 1 | 0.0025 | 0.0027 | 0.0035 | 0.0045 | 0.0062 | 0.0080 | 67% |
| Yb–F | 2.234 | 1 | 0.0029 | 0.0032 | 0.0042 | 0.0054 | 0.0075 | 0.0098 | 66% |
| Yb–F | 2.250 | 1 | 0.0031 | 0.0034 | 0.0045 | 0.0059 | 0.0083 | 0.0107 | 56% |
| Yb–F | 2.250 | 1 | 0.0026 | 0.0030 | 0.0040 | 0.0052 | 0.0073 | 0.0094 | 53% |
| Yb–F | 2.251 | 1 | 0.0032 | 0.0036 | 0.0047 | 0.0062 | 0.0087 | 0.0114 | 54% |
| Yb–F | 2.272 | 1 | 0.0028 | 0.0032 | 0.0045 | 0.0060 | 0.0084 | 0.0109 | 50% |
| Yb–F | 2.286 | 1 | 0.0028 | 0.0034 | 0.0047 | 0.0063 | 0.0089 | 0.0116 | 52% |
| Yb–F | 2.289 | 1 | 0.0028 | 0.0034 | 0.0049 | 0.0065 | 0.0092 | 0.0120 | 50% |
| Yb–F | 2.291 | 1 | 0.0027 | 0.0032 | 0.0046 | 0.0061 | 0.0086 | 0.0112 | 52% |
| Yb–F | 2.292 | 1 | 0.0030 | 0.0036 | 0.0051 | 0.0068 | 0.0096 | 0.0125 | 54% |
| Yb–F | 2.303 | 1 | 0.0030 | 0.0035 | 0.0050 | 0.0067 | 0.0095 | 0.0123 | 48% |
| Yb–F | 2.310 | 1 | 0.0032 | 0.0040 | 0.0057 | 0.0078 | 0.0111 | 0.0145 | 48% |
| Yb–F | 2.315 | 1 | 0.0028 | 0.0036 | 0.0052 | 0.0070 | 0.0100 | 0.0131 | 47% |
| Yb–F | 2.328 | 1 | 0.0032 | 0.0039 | 0.0057 | 0.0077 | 0.0110 | 0.0143 | 48% |
| Yb–F | 2.330 | 1 | 0.0032 | 0.0039 | 0.0057 | 0.0077 | 0.0110 | 0.0143 | 46% |
| Yb–F | 2.379 | 1 | 0.0043 | 0.0052 | 0.0076 | 0.0105 | 0.0151 | 0.0199 | 38% |
| Yb–F | 2.379 | 1 | 0.0037 | 0.0049 | 0.0076 | 0.0106 | 0.0153 | 0.0201 | 42% |

Where a shell is narrow, a measurement sees its thermal σ² and the static variance of its lengths added together. By kind, and split at any gap of over 0.2 Å, these are:

| Pair | Contacts in the primitive cell | Mean length (Å) | Static variance (Å²) | Thermal σ² at 20 K (Å²) | At 300 K | Range of lengths (Å) | Range of σ² at 300 K |
| --- | --- | --- | --- | --- | --- | --- | --- |
| Ge–F | 30 | 1.809 | 0.0032 | 0.0021 | 0.0028 | 1.753 to 2.027 | 0.0020 to 0.0088 |
| La–F | 17 | 2.433 | 0.0066 | 0.0031 | 0.0064 | 2.285 to 2.660 | 0.0041 to 0.0137 |
| Yb–F | 30 | 2.229 | 0.0067 | 0.0028 | 0.0056 | 2.108 to 2.379 | 0.0033 to 0.0106 |

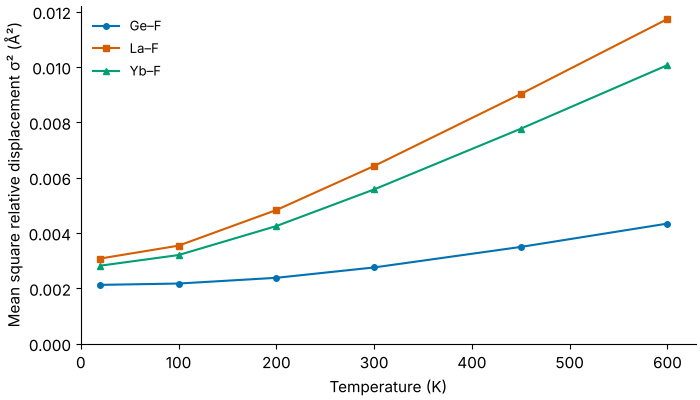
The mean σ² of each kind of near contact in F2. A stiff bond has a small value that rises slowly.

### Pair distribution

Every pair within 13.5 Å adds a Gaussian of variance σ² at its distance. With ρᵢⱼ(r) the pairs of two elements per Å and per atom, each counted from both of its atoms, ρ the atoms per Å³ and w an element's weight, G(r) = Σ wᵢ·wⱼ·ρᵢⱼ(r)/(⟨w⟩²·r) − 4πr·ρ. Here ρ = 1/13.685. For X-rays w is taken as the atomic number, and for neutrons it is the natural element's scattering length in pymatgen's table. At 300 K, in 1/Å²:

| r (Å) | X-rays | neutrons |
| --- | --- | --- |
| 1.20 | −1.10 | −1.10 |
| 1.30 | −1.19 | −1.19 |
| 1.40 | −1.29 | −1.29 |
| 1.50 | −1.38 | −1.38 |
| 1.60 | −1.47 | −1.46 |
| 1.70 | −0.65 | −0.41 |
| 1.80 | 2.00 | 2.99 |
| 1.90 | −0.99 | −0.79 |
| 2.00 | −1.41 | −1.39 |
| 2.10 | 0.60 | 0.32 |
| 2.20 | 1.55 | 1.12 |
| 2.30 | 1.26 | 0.87 |
| 2.40 | 0.90 | 1.29 |
| 2.50 | 0.12 | 2.06 |
| 2.60 | −0.95 | 1.14 |
| 2.70 | −1.63 | −0.12 |
| 2.80 | −1.88 | −0.58 |
| 2.90 | −2.04 | −0.89 |
| 3.00 | −2.17 | −1.22 |
| 3.10 | −2.26 | −1.46 |
| 3.20 | −2.34 | −1.62 |
| 3.30 | −2.40 | −1.74 |
| 3.40 | −2.40 | −1.78 |
| 3.50 | −2.05 | −1.38 |
| 3.60 | −0.91 | −0.79 |
| 3.70 | −0.91 | −0.89 |
| 3.80 | 0.20 | −0.41 |
| 3.90 | 4.65 | 1.19 |
| 4.00 | 7.15 | 2.38 |
| 4.10 | 4.16 | 1.74 |
| 4.20 | 2.22 | 1.28 |
| 4.30 | 2.18 | 1.29 |
| 4.40 | 1.70 | 1.12 |
| 4.50 | 0.66 | 0.86 |
| 4.60 | 0.20 | 0.75 |
| 4.70 | 0.01 | 0.67 |
| 4.80 | −0.23 | 0.45 |
| 4.90 | −0.73 | 0.04 |
| 5.00 | −1.32 | −0.38 |
| 5.10 | −1.59 | −0.58 |
| 5.20 | −1.47 | −0.64 |
| 5.30 | −1.37 | −0.80 |
| 5.40 | −1.06 | −0.89 |
| 5.50 | −0.19 | −0.61 |
| 5.60 | 0.65 | −0.12 |
| 5.70 | 0.73 | 0.27 |
| 5.80 | 0.33 | 0.50 |
| 5.90 | 0.16 | 0.51 |
| 6.00 | 0.14 | 0.32 |
| 6.10 | 0.41 | 0.18 |
| 6.20 | 0.70 | 0.06 |
| 6.30 | 0.24 | −0.30 |
| 6.40 | −1.16 | −0.76 |
| 6.50 | −2.21 | −0.88 |
| 6.60 | −2.30 | −0.70 |
| 6.70 | −1.78 | −0.52 |
| 6.80 | −0.83 | −0.28 |
| 6.90 | −0.02 | −0.01 |
| 7.00 | 0.10 | 0.03 |
| 7.10 | −0.24 | −0.15 |
| 7.20 | −0.67 | −0.44 |
| 7.30 | −0.70 | −0.60 |
| 7.40 | −0.25 | −0.51 |
| 7.50 | 0.03 | −0.39 |
| 7.60 | −0.18 | −0.39 |
| 7.70 | −0.23 | −0.25 |
| 7.80 | 0.99 | 0.46 |
| 7.90 | 2.75 | 1.37 |
| 8.00 | 2.54 | 1.47 |

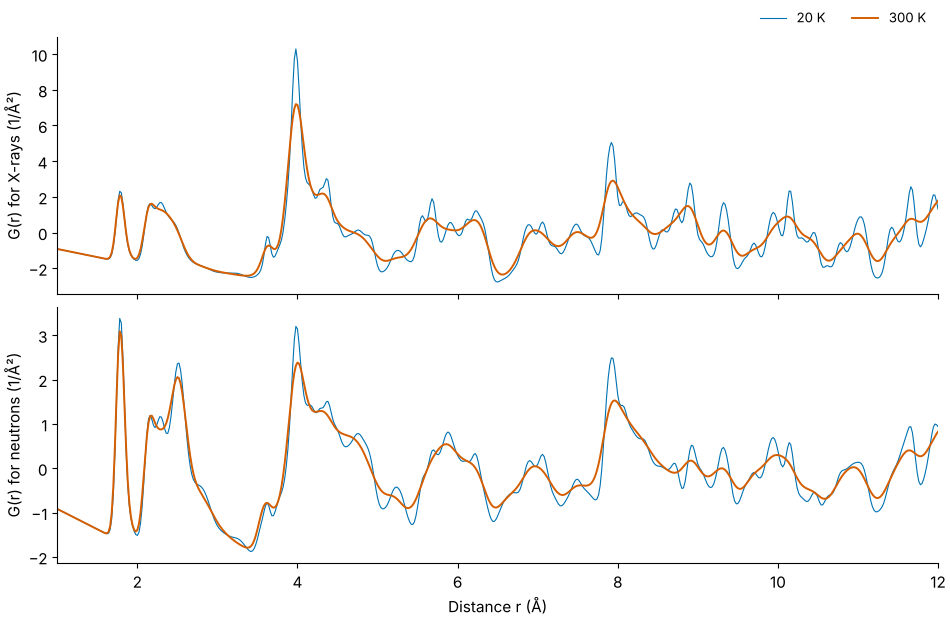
The reduced pair distribution function of F2 at 20 and 300 K, weighted for X-rays and for neutrons. The peaks' widths come from harmonic vibration alone, with no instrument's blur.

### Kinetic energies and isotopes

An atom's kinetic energy K is half of its share of every mode's energy, and its mean force constant is its mass times its mean square angular frequency. K exceeds the classical 3kT/2 by an amount that, when hot, goes as the force constant over the mass, so among one element's sites the stiffest draws the heavy isotopes most. Modes too soft to count elsewhere are given their classical energy here. For a nominal isotope one unit heavier than the element's mean mass m, whether or not it has one, ln β = (K/kT − 3/2)/(m + 1), to first order in the mass. For the first site below at 300 K that is (49.052/25.852 − 1.5)/(19.00 + 1) = 19.87×10⁻³. Between two phases at equilibrium the difference of their 1000 ln β is the vibrational part of the fractionation, per thousand. In the heaviest elements the nucleus's size matters more.

| Element | Atoms | Nearest neighbour (Å) | K at 20 K (meV) | K at 300 K | K at 600 K | Force constant (N/m) | 1000 ln β at 300 K | At 600 K |
| --- | --- | --- | --- | --- | --- | --- | --- | --- |
| F | 1 | 1.801 | 31.888 | 49.052 | 83.072 | 171 | 19.87 | 5.33 |
| F | 1 | 1.822 | 27.258 | 46.729 | 81.785 | 130 | 15.38 | 4.09 |
| F | 1 | 1.808 | 30.384 | 47.969 | 82.441 | 151 | 17.78 | 4.72 |
| F | 1 | 2.108 | 25.158 | 45.076 | 80.843 | 101 | 12.18 | 3.18 |
| F | 1 | 1.786 | 32.160 | 49.206 | 83.151 | 173 | 20.17 | 5.41 |
| F | 1 | 2.166 | 23.935 | 44.643 | 80.614 | 93 | 11.35 | 2.96 |
| F | 1 | 1.763 | 33.342 | 50.053 | 83.661 | 190 | 21.81 | 5.90 |
| F | 1 | 1.915 | 25.562 | 45.308 | 80.955 | 104 | 12.63 | 3.29 |
| F | 1 | 1.775 | 31.622 | 49.406 | 83.303 | 178 | 20.56 | 5.56 |
| F | 1 | 1.845 | 28.270 | 47.228 | 82.043 | 138 | 16.34 | 4.34 |
| F | 1 | 1.790 | 31.229 | 48.631 | 82.827 | 163 | 19.06 | 5.10 |
| F | 1 | 1.800 | 30.420 | 48.165 | 82.564 | 155 | 18.16 | 4.84 |
| F | 1 | 1.782 | 30.586 | 48.684 | 82.896 | 166 | 19.16 | 5.16 |
| F | 1 | 2.164 | 25.156 | 45.177 | 80.901 | 102 | 12.38 | 3.24 |
| F | 1 | 2.127 | 27.568 | 45.933 | 81.280 | 114 | 13.84 | 3.60 |
| F | 1 | 1.817 | 30.649 | 48.096 | 82.501 | 152 | 18.02 | 4.78 |
| F | 1 | 1.801 | 31.058 | 48.398 | 82.687 | 158 | 18.61 | 4.96 |
| F | 1 | 1.807 | 29.805 | 47.944 | 82.450 | 151 | 17.73 | 4.73 |
| F | 1 | 1.759 | 32.253 | 49.710 | 83.490 | 184 | 21.14 | 5.74 |
| F | 1 | 1.790 | 30.996 | 48.759 | 82.918 | 166 | 19.31 | 5.19 |
| F | 1 | 2.250 | 28.469 | 46.297 | 81.470 | 120 | 14.54 | 3.79 |
| F | 1 | 1.770 | 31.040 | 48.887 | 83.012 | 169 | 19.55 | 5.28 |
| F | 1 | 2.142 | 27.896 | 46.172 | 81.413 | 118 | 14.30 | 3.73 |
| F | 1 | 1.801 | 30.820 | 48.342 | 82.666 | 158 | 18.50 | 4.94 |
| F | 1 | 1.788 | 31.901 | 49.096 | 83.103 | 172 | 19.96 | 5.36 |
| F | 1 | 1.808 | 30.509 | 48.279 | 82.637 | 157 | 18.38 | 4.91 |
| F | 1 | 2.129 | 26.866 | 46.129 | 81.419 | 118 | 14.22 | 3.74 |
| F | 1 | 1.925 | 25.834 | 45.206 | 80.901 | 102 | 12.43 | 3.23 |
| F | 1 | 2.116 | 27.525 | 46.433 | 81.589 | 124 | 14.81 | 3.90 |
| F | 1 | 1.766 | 31.310 | 49.018 | 83.084 | 171 | 19.81 | 5.35 |
| F | 1 | 1.757 | 29.955 | 48.521 | 82.813 | 163 | 18.84 | 5.08 |
| F | 1 | 1.802 | 31.268 | 48.582 | 82.789 | 162 | 18.96 | 5.06 |
| F | 1 | 1.868 | 26.872 | 46.134 | 81.425 | 119 | 14.23 | 3.74 |
| F | 1 | 2.142 | 27.277 | 46.009 | 81.326 | 115 | 13.99 | 3.65 |
| F | 1 | 1.753 | 32.113 | 49.565 | 83.413 | 182 | 20.86 | 5.66 |
| F | 1 | 1.779 | 30.661 | 48.773 | 82.948 | 167 | 19.33 | 5.21 |
| F | 1 | 1.789 | 31.727 | 48.971 | 83.025 | 169 | 19.72 | 5.29 |
| F | 1 | 1.784 | 31.702 | 48.966 | 83.023 | 169 | 19.71 | 5.29 |
| Ge | 1 | 1.753 | 30.605 | 48.659 | 82.869 | 629 | 5.19 | 1.40 |
| Ge | 1 | 1.822 | 16.759 | 42.539 | 79.533 | 232 | 1.98 | 0.52 |
| Ge | 1 | 1.759 | 30.828 | 48.794 | 82.945 | 638 | 5.26 | 1.42 |
| Ge | 1 | 1.757 | 30.429 | 48.685 | 82.884 | 631 | 5.20 | 1.40 |
| Ge | 1 | 1.766 | 30.795 | 48.794 | 82.942 | 638 | 5.26 | 1.41 |
| Ge | 1 | 1.868 | 16.468 | 42.229 | 79.352 | 210 | 1.81 | 0.47 |
| La | 1 | 2.285 | 14.038 | 40.976 | 78.681 | 250 | 0.61 | 0.16 |
| La | 1 | 2.375 | 14.368 | 40.957 | 78.668 | 247 | 0.60 | 0.15 |
| Yb | 1 | 2.129 | 13.284 | 40.898 | 78.644 | 301 | 0.47 | 0.12 |
| Yb | 1 | 2.142 | 12.762 | 40.586 | 78.479 | 255 | 0.40 | 0.10 |
| Yb | 1 | 2.108 | 13.064 | 40.821 | 78.605 | 290 | 0.45 | 0.12 |
| Yb | 1 | 2.127 | 12.837 | 40.645 | 78.511 | 264 | 0.41 | 0.11 |

## Limits

The motion is harmonic, so the peaks are symmetric. These values have no error bar of their own. The potential has no spins, so magnetic order, its heat capacity and its coupling to the lattice are left out. No separate long-range electric term is added to the phonons, so the splitting of longitudinal from transverse optical modes is missing at Γ and rough near it.
